# The statistical mechanics of Li2Pb3XeO9

The nominal charges in Li2Pb3XeO9 are Li +1, Pb +4, Xe +4 and O -2. This works out the orderings within each of its polymorphs, which polymorph is lowest at each temperature, and whether it would split into other compounds. These energies come from a learned interatomic potential, not from DFT, and are for static structures at zero pressure. Heights are in meV per atom above the lowest state that the search found. A structure is given by its space group, its conventional cell in Å and degrees, and one atom of each site, with its Wyckoff position and fractional coordinates. Wave vectors and meshes refer to the primitive cell that was calculated, which isn't always the one printed. An atom's neighbours are those within 1.2 times the distance of its nearest, with each distance scaled by the two atoms' covalent radii, and any within the sum of those radii.

## Exchanges

The energy in eV to exchange two atoms and relax, from the cheapest to the dearest exchange tried:
In S1, in a cell of 60 atoms: Li with Xe, 0.89 to 5.39; Li with Pb, 1.03 to 4.33; Xe with Pb, 0.30 to 9.63.
In S2, in a cell of 60 atoms: Li with Xe, 0.09 to 7.05; Li with Pb, 0.68 to 3.02; Xe with Pb, 5.85 to 8.90.
In S3, in a cell of 60 atoms: Li with Xe, 0.92 to 6.75; Li with Pb, 0.99 to 3.36; Xe with Pb, 0.30 to 8.14.
In S4, in a cell of 60 atoms: Li with Xe, 0.70 to 5.75; Li with Pb, 0.12 to 4.35; Xe with Pb, 0.17 to 6.52.
In S5, in a cell of 60 atoms: Li with Xe, 0.10 to 3.90; Li with Pb, 0.13 to 3.39; Xe with Pb, 0.20 to 8.71.
In S6, in a cell of 60 atoms: Li with Xe, 0.11 to 5.63; Li with Pb, 0.16 to 3.27; Xe with Pb, 0.26 to 6.39.
In S7, in a cell of 60 atoms: Li with Xe, 1.10 to 5.55; Li with Pb, 1.42 to 3.40; Xe with Pb, 0.48 to 6.54.
In S8, in a cell of 60 atoms: Li with Xe, 0.39 to 5.26; Li with Pb, 0.67 to 3.28; Xe with Pb, 0.27 to 6.89.
In S9, in a cell of 60 atoms: Li with Xe, 0.16 to 5.08; Li with Pb, 1.08 to 3.19; Xe with Pb, 0.76 to 8.34.
In S10, in a cell of 60 atoms: Li with Xe, 0.98 to 5.76; Li with Pb, 0.68 to 3.21; Xe with Pb, 0.73 to 8.11.
In S11, in a cell of 60 atoms: Li with Xe, 0.52 to 4.46; Li with Pb, 0.65 to 3.24; Xe with Pb, 0.26 to 8.80.
In S12, in a cell of 60 atoms: Li with Xe, 1.36 to 5.96; Li with Pb, 1.15 to 3.23; Xe with Pb, 0.14 to 9.51.

## Competing phases

99 phases of these elements were relaxed in the same potential. They are known or predicted structures, some with an element swapped. The lowest mixture of them with the composition Li2Pb3XeO9, by shares of the atoms, with formation energies in eV per atom:
0.0667 of Xe (Fm-3m), -0.0001
0.4000 of Li2PbO3 (C2/c), -1.5943
0.4000 of PbO2 (Pbcn), -0.8978
0.1333 of O2 (C2/m), -0.0002
The mixture's formation energy is -0.9969 and that of the lowest state of Li2Pb3XeO9 is -0.8977 eV per atom, so the crystal lies 99.1 meV/atom above the mixture at 0 K, without zero-point energy. At 0 K in this potential, Li2Pb3XeO9 is unstable against decomposition into Xe, Li2PbO3, PbO2 and O2. A competing phase that the list lacks would raise that height.

Other phases, with the space group that each started in, its formation energy in eV per atom and its height in meV per atom above that mixture's plane:
Xe (P63/mmc) 0.000, 0
O2 (P41212) 0.001, +1
PbO2 (P42/mnm) -0.896, +2
Li4Pb3O8 (R-3m) -1.410, +45
Li4PbO4 (Cmcm) -1.780, +46
Li2PbO3 (Cmc21) -1.544, +50
Li6Pb2O7 (P-1) -1.682, +52
Li2PbO3 (Pnma) -1.531, +63
Li2PbO3 (P63/mcm) -1.530, +64
Pb2O3 (P21/c) -1.002, +75
Li6Pb4O11 (P1) -1.419, +75
LiPb3O6 (R3) -1.064, +88
Pb2O3 (P21/m) -0.981, +96
LiPb2O4 (I-42d) -1.162, +99
Li4PbO4 (P-1) -1.724, +103
Pb3O4 (P42/mbc) -1.050, +104
Pb3O4 (Pbam) -1.050, +104
LiO (P63/mmc) -1.613, +105
LiPbO2 (P-1) -1.427, +106
Pb3O5 (Cmce) -0.904, +106
Li8PbO6 (R-3) -1.897, +115
LiO (P-62m) -1.602, +116
Pb3O4 (Pbam) -1.021, +134
LiPbO2 (P-1) -1.389, +144
Li6PbO5 (Cmcm) -1.794, +148
LiO (Immm) -1.568, +150
LiO (Cmce) -1.562, +156
LiO8 (Cm) -0.210, +172
LiO2 (Pbca) -0.954, +191
LiO2 (Pnnm) -0.954, +192
Pb5O6 (P21/c) -1.023, +201
LiO2 (Pa-3) -0.933, +213
Li2O (Fm-3m) -2.070, +220
LiO3 (Imm2) -0.619, +240
PbO (Pbcm) -1.102, +245
PbO (P4/nmm) -1.102, +245
PbO (Pca21) -1.099, +248
PbO (Pbcm) -1.098, +249
Li2PbO2 (P-1) -1.632, +281
Pb (Fm-3m) 0.000, +2693
Pb (P63/mmc) 0.005, +2698
Pb (P63/mmc) 0.009, +2702
LiPb7 (Fm-3m) -0.064, +2722
LiPb8 (I4/mmm) -0.049, +2727
LiPb3 (Pm-3m) -0.145, +2734
LiPb (Pm-3m) -0.322, +2742
LiPb (P4/mmm) -0.322, +2742
LiPb2 (Fd-3m) -0.198, +2743
LiPb3 (I4/mmm) -0.136, +2743
Li3Pb13 (Amm2) -0.089, +2744
Li3Pb7 (C2/m) -0.168, +2748
LiPb5 (C2/m) -0.069, +2748
Li3Pb4 (R-3) -0.250, +2762
Li2Pb3 (I4/mmm) -0.227, +2763
Li5Pb6 (C2/m) -0.267, +2764
Li2Pb5 (P4/mbm) -0.137, +2768
Li3Pb5 (P4/mmm) -0.197, +2775
LiPb (I41/amd) -0.288, +2776
Li4Pb3 (I4/mmm) -0.324, +2793
Li4Pb5 (Immm) -0.221, +2803
Li5Pb3 (I4/mmm) -0.348, +2809
Li2Pb (Cmcm) -0.373, +2815
Li5Pb4 (P-1) -0.285, +2821
Li3Pb2 (I4/mmm) -0.316, +2823
Li7Pb3 (P21/m) -0.374, +2839
Li8Pb3 (R-3m) -0.391, +2842
Li13Pb5 (P-3m1) -0.387, +2842
Li5Pb2 (R-3m) -0.378, +2846
Li9Pb4 (P63/mmc) -0.358, +2849
Li9Pb4 (Cmcm) -0.358, +2849
Li3Pb (Fm-3m) -0.388, +2863
Li11Pb6 (Cmcm) -0.308, +2865
Li2Pb (R-3m) -0.306, +2883
Li7Pb2 (P-3m1) -0.377, +2894
Li13Pb4 (Pbam) -0.358, +2903
Li7Pb2 (Cmmm) -0.363, +2908
Li15Pb4 (I-43d) -0.366, +2914
Li7Pb2 (Pbam) -0.334, +2937
Li17Pb4 (F-43m) -0.344, +2950
Li22Pb5 (F-43m) -0.321, +2977
Li10Pb3 (P-43m) -0.256, +3009
Li5Pb (P-3m1) -0.275, +3038
Li8Pb (I4/mmm) -0.154, +3199
Li15Pb (P-6m2) -0.081, +3309
Li (P63/mmc) 0.000, +3436
Li (R-3m) 0.000, +3436
Li (Fm-3m) 0.001, +3437
Li (Im-3m) 0.002, +3438

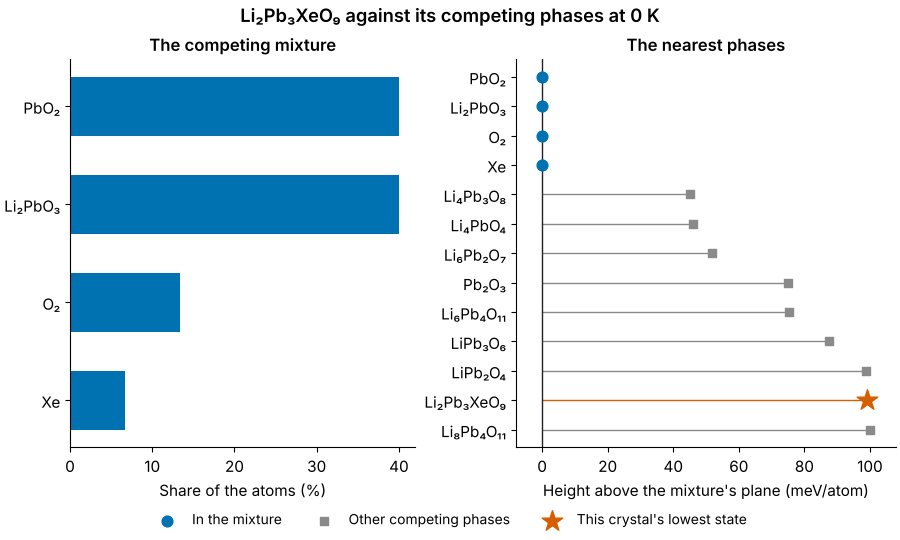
At 0 K the lowest state of Li2Pb3XeO9 lies 99.1 meV/atom above the lowest mixture of the competing phases that were tried, which by shares of the atoms is 40% PbO2, 40% Li2PbO3, 13% O2 and 6.7% Xe. On the right, the lowest form of each nearby phase is set against a plane through the mixture's energies.

## The polymorphs against temperature

A polymorph is one ordered structure, or one framework with all its orderings, and states of nearly the same structure count as one. Its free energy is its static energy, with the free energy of its own orderings if it has any, plus harmonic vibrations, which for a framework are interpolated between those of up to three orderings. The symmetry copies of a framework's lowest ordering don't count as entropy in it. Polymorphs don't mix: at each temperature the crystal takes the one of lowest free energy. The harmonic estimate flatters floppy frameworks, above all when hot, and knows nothing of melting. Orderings are worked out for only a few frameworks at most, so any other polymorph has no entropy of mixing, and its free energy is an upper bound.

The polymorphs in order of free energy at 300 K, with the space group (at a tolerance of its own, so it can differ from the other tables') and the volume in Å³/atom of the lowest state, and the energy in meV per atom above the products: static, and then the free energy at 100, 300, 600 and 900 K:
S98, P1, 19.11: +101.8; +100.9, +117.4, +165.4, +222.2 (soft modes, so its free energy is rough)
S47, P1, 18.95: +100.2; +100.3, +119.1, +170.5, +230.7 (soft modes, so its free energy is rough)
S74, P1, 19.28: +101.1; +101.0, +119.3, +170.1, +229.7 (soft modes, so its free energy is rough)
S39, P1, 18.57: +100.1; +101.9, +123.3, +179.0, +243.7
S57, P1, 18.43: +100.5; +102.2, +123.3, +178.8, +243.1
S21, P1, 18.36: +99.8; +101.7, +123.4, +179.7, +244.9
S40, P1, 18.56: +100.1; +102.0, +123.5, +179.4, +244.3
S4, P1, 18.23: +99.3; +101.5, +123.5, +180.2, +245.8
S20, P1, 18.26: +99.7; +101.7, +123.5, +179.8, +245.1
S56, P1, 18.50: +100.5; +102.2, +123.5, +179.2, +243.7
S15, P1, 18.33: +99.7; +101.8, +123.6, +180.2, +245.6
S11, P1, 18.31: +99.6; +101.7, +123.7, +180.3, +245.8 (its lowest state is S9)
S2, P1, 18.19: +99.2; +101.5, +123.9, +181.2, +247.5
S3, P1, 18.31: +99.3; +101.6, +123.9, +181.2, +247.4
S6, P1, 18.38: +99.3; +101.7, +124.1, +181.4, +247.6
S7, P1, 18.31: +99.5; +101.8, +124.1, +181.2, +247.2
S5, P1, 18.21: +99.3; +101.7, +124.2, +181.5, +247.8
S1, P1, 18.27: +99.1; +101.6, +124.3, +181.9, +248.5
S8, P1, 18.36: +99.5; +102.0, +124.7, +182.4, +249.0
S667, P1, 21.65: +126.4; +120.5, +129.9, +165.9, +210.6 (soft modes, so its free energy is rough)
S612, P1, 21.30: +124.7; +119.8, +131.4, +170.5, +218.4 (soft modes, so its free energy is rough)
S644, P1, 21.64: +125.6; +120.5, +131.4, +169.7, +216.7 (soft modes, so its free energy is rough)
S647, P1, 20.45: +125.6; +121.4, +131.7, +169.4, +216.0 (soft modes, so its free energy is rough)
S623, P1, 20.94: +124.9; +120.1, +131.7, +170.9, +218.8 (soft modes, so its free energy is rough)
S410, P1, 19.65: +118.8; +117.0, +131.7, +176.4, +229.9 (vibrations borrowed from the most alike state; soft modes, so its free energy is rough)
S669, P1, 20.72: +126.2; +121.8, +131.7, +168.8, +214.7 (its lowest state is S662; soft modes, so its free energy is rough)
S661, P1, 21.60: +126.2; +121.0, +131.9, +170.0, +216.8 (soft modes, so its free energy is rough)
S651, P1, 21.53: +125.9; +120.8, +131.9, +170.3, +217.5 (soft modes, so its free energy is rough)
S614, P1, 21.05: +124.7; +120.3, +132.6, +172.8, +221.8 (soft modes, so its free energy is rough)
S656, P1, 20.52: +126.0; +122.2, +133.4, +172.4, +220.4 (soft modes, so its free energy is rough)
S646, P1, 20.36: +125.6; +122.0, +133.5, +173.0, +221.4 (soft modes, so its free energy is rough)
S687, P1, 20.91: +126.8; +123.1, +134.2, +173.3, +221.3 (soft modes, so its free energy is rough)
S640, P1, 21.85: +125.4; +121.7, +135.4, +177.8, +228.9 (soft modes, so its free energy is rough)
S198, P1, 16.24: +109.0; +114.6, +145.0, +214.5, +292.8

Would Li2Pb3XeO9 split into other compounds? At each temperature in K, its lowest polymorph, that polymorph's free energy in meV per atom above the products', so that it splits where this is positive, and the reaction:
0 (static): S1, +99.1; Li2Pb3XeO9 → Xe + Li2PbO3 + 2 PbO2 + 2 O (as solid O2)
100: S47, +100.3; Li2Pb3XeO9 → Xe + Li2PbO3 + 2 PbO2 + O2 (gas)
200: S98, +107.3; Li2Pb3XeO9 → Xe (gas) + Li2PbO3 + 2 PbO2 + O2 (gas)
300: S98, +117.4; Li2Pb3XeO9 → Xe (gas) + Li2PbO3 + 2 PbO2 + O2 (gas)
450: S98, +138.3; 2 Li2Pb3XeO9 → 2 Xe (gas) + 2 Li2PbO3 + 2 Pb2O3 + 3 O2 (gas)
600: S98, +165.4; 3 Li2Pb3XeO9 → 3 Xe (gas) + 3 Li2PbO3 + 2 Pb3O4 + 5 O2 (gas)
750: S667, +186.8; 3 Li2Pb3XeO9 → 3 Xe (gas) + 3 Li2PbO3 + 2 Pb3O4 + 5 O2 (gas)
900: S667, +210.6; Li2Pb3XeO9 → Xe (gas) + Li2PbO3 + 2 PbO + 2 O2 (gas)

In this potential, at 100 K Li2Pb3XeO9 is unstable, and would split into Li2PbO3, PbO2, Xe and O2 gas; at 200 and 300 K it is unstable, and would split into Li2PbO3, PbO2, O2 gas and Xe gas; at 450 K it is unstable, and would split into Li2PbO3, Pb2O3, O2 gas and Xe gas; at 600 and 750 K it is unstable, and would split into Li2PbO3, Pb3O4, O2 gas and Xe gas; at 900 K it is unstable, and would split into Li2PbO3, PbO, O2 gas and Xe gas. The products are the lowest mixture of the competing phases at each temperature, as ordered harmonic solids or ideal gases at 1 bar. There are no liquids, so a temperature at which a gas appears is rough. They form no solid solutions, which flatters a hot crystal. Nothing here says how fast it would split.

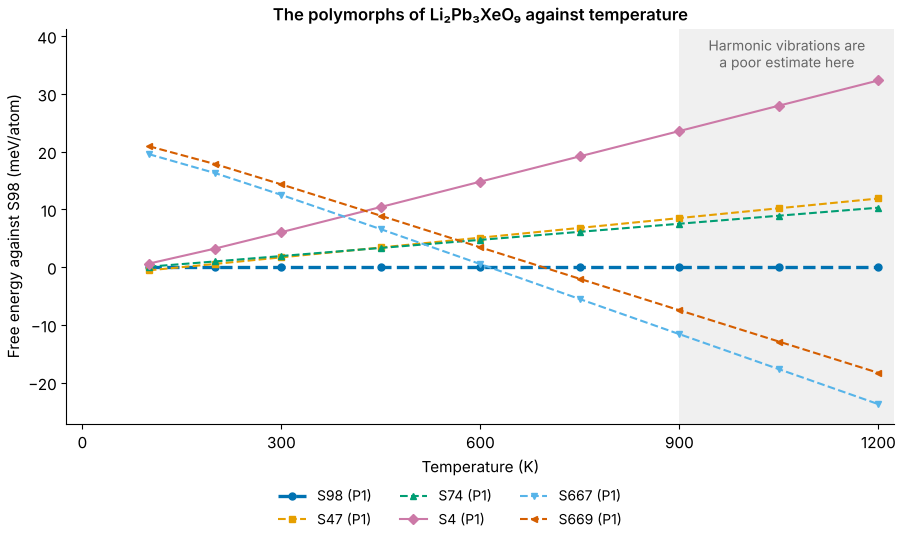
The free energies of the 6 polymorphs that come nearest to the lowest at some temperature up to 900 K, each with harmonic vibrations and any orderings of its own. The lowest is S47 at 100 K, S98 from 200 to 600 K and S667 from 750 to 900 K. The next is S47 at 300 K, 1.7 meV/atom higher, and S669 at 900 K, 4.1 meV/atom higher. Dashed lines are rough: S98, S47, S74, S667 and S669 owe much to soft modes, where the harmonic estimate is poor.

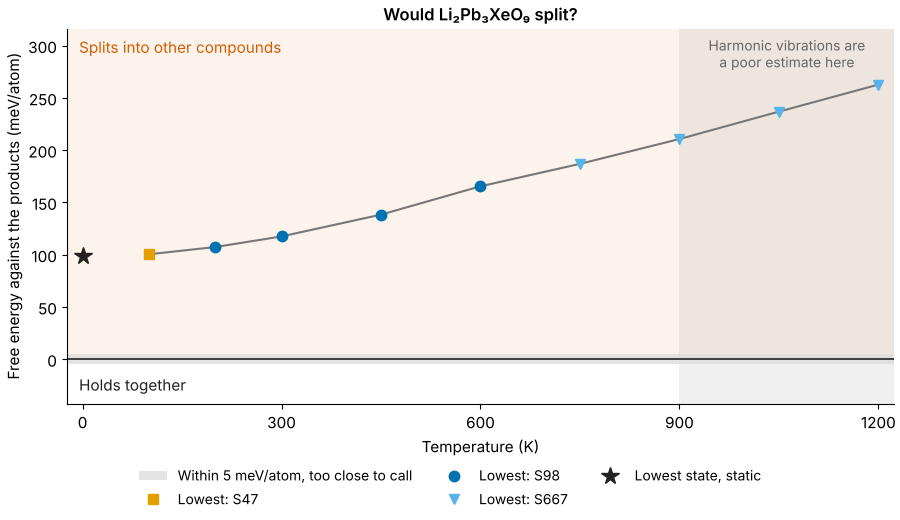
The free energy of the lowest polymorph against the lowest products at each temperature, in the learned potential with harmonic vibrations on both sides. It lies at +117.4 meV/atom at 300 K and +210.6 at 900 K. S98, S47 and S667 owe much to soft modes, where the harmonic estimate is poor. The products are Li2PbO3, PbO2, O2 gas and Xe gas at 300 K, and Li2PbO3, PbO, O2 gas and Xe gas at 900 K. They form no solid solutions, and nothing is allowed to melt.
